# The orderings of K3RbV8Ag3AuO24 on framework F3

The nominal charges in K3RbV8Ag3AuO24 are K +1, Rb +1, V +5, Ag +1, Au +1 and O -2. This lists ways in which its elements can be arranged on one framework, each relaxed, atoms and cell together. These energies come from a learned interatomic potential, not from DFT, and are for static structures at zero pressure.

Framework F3 was taken from state S19. In its cell of 40 atoms, K, Rb, Ag and Au share sites, which gives 1120 arrangements. With the shared sites taken as alike it has space group P1, and 1 symmetry operations map the cell on itself. Symmetry leaves 1120 distinct ones, and all were relaxed. In 876 the atoms left the framework as they relaxed.

The mean cell, in Å and degrees: a 6.897, b 6.934, c 14.601, α 93.7, β 93.4, γ 116.3
Its other atoms, in fractional coordinates:
V 0.271 0.334 0.915
V 0.619 0.559 0.079
V 0.914 0.510 0.579
V 0.201 0.644 0.416
V 0.761 0.830 0.914
V 0.115 0.059 0.076
V 0.422 0.995 0.580
V 0.699 0.150 0.418
O 0.997 0.465 0.679
O 0.313 0.500 0.370
O 0.939 0.423 0.447
O 0.197 0.710 0.547
O 0.144 0.471 0.886
O 0.841 0.823 0.046
O 0.094 0.728 0.332
O 0.808 0.724 0.820
O 0.792 0.663 0.594
O 0.762 0.445 0.117
O 0.053 0.168 0.166
O 0.040 0.070 0.945
O 0.527 0.956 0.674
O 0.842 0.016 0.386
O 0.455 0.907 0.452
O 0.666 0.234 0.542
O 0.607 0.943 0.887
O 0.345 0.317 0.045
O 0.591 0.197 0.326
O 0.333 0.241 0.821
O 0.268 0.118 0.610
O 0.252 0.937 0.113
O 0.553 0.666 0.168
O 0.551 0.563 0.950
The shared sites:
1 0.690 0.616 0.327
2 0.643 0.066 0.156
3 0.211 0.831 0.809
4 0.450 0.537 0.692
5 0.152 0.571 0.169
6 0.750 0.307 0.819
7 0.197 0.119 0.318
8 0.013 0.030 0.511

Each line gives the elements on the shared sites in that order, the space group before relaxing if it isn't P1, the number of arrangements that symmetry makes the same as this one, the relaxed volume in Å³/atom, and the energy in meV per atom above the lowest state of K3RbV8Ag3AuO24 that the search found. These are the 100 lowest of the 1120, in no order.

Ag Ag K K Rb K Ag Au, ×1, 15.45, +12.3
Rb K Ag K Ag Au K Ag, ×1, 15.71, +14.3, left the framework
K Ag Ag K Rb K Ag Au, ×1, 15.62, +8.7
K K Rb K Ag Ag Ag Au, ×1, 15.38, +4.7
K K Rb Au Ag Ag K Ag, ×1, 15.74, +15.5, left the framework
Rb K K K Ag Ag Ag Au, ×1, 15.49, +6.8
K Ag Ag Rb Ag K K Au, ×1, 15.68, +14.4
K Ag Ag Rb K Au Ag K, ×1, 15.67, +15.4, left the framework
Ag K K Rb K Ag Ag Au, ×1, 15.58, +12.3
K K Ag Rb K Ag Ag Au, ×1, 15.71, +15.3
Ag K K Au Ag Ag K Rb, ×1, 15.70, +12.6, left the framework
Ag K Rb Ag K Ag Au K, ×1, 16.00, +12.2, left the framework
K Rb K Ag Ag K Ag Au, ×1, 15.47, +15.5
Ag K Ag Rb K Au K Ag, ×1, 15.70, +15.3, left the framework
Ag Rb K K Ag K Ag Au, ×1, 15.47, +13.4
Ag Ag K Au K Ag K Rb, ×1, 15.83, +11.2, left the framework
Ag K Ag Ag Rb K Au K, ×1, 15.88, +11.3, left the framework
K Rb Ag K Ag K Ag Au, ×1, 15.63, +9.1
Rb Ag K Au K Ag K Ag, ×1, 15.74, +15.5, left the framework
Ag K K Au K Ag Rb Ag, ×1, 15.93, +14.4, left the framework
Ag K Ag Au Rb Ag K K, ×1, 15.70, +13.9, left the framework
Rb Ag K K K Ag Ag Au, ×1, 15.51, +6.9
K Ag Rb K K Ag Ag Au, ×1, 15.40, +4.6
K Ag Rb Au K Ag K Ag, ×1, 15.79, +13.5, left the framework
Ag Rb Ag Ag K K Au K, ×1, 15.92, +12.1, left the framework
Rb Ag Ag K K Au K Ag, ×1, 15.76, +13.2, left the framework
K Ag K Ag Rb K Ag Au, ×1, 15.41, +14.5
Ag K Rb Au K Ag Ag K, ×1, 15.69, +15.3, left the framework
Rb K Ag K Ag K Ag Au, ×1, 15.59, +8.0
K K Rb Ag Ag Ag K Au, ×1, 15.56, +15.8
Ag Ag Rb K K Ag K Au, ×1, 15.45, +13.7
K Ag K K Rb Ag Ag Au, ×1, 15.51, +7.1
Ag K Rb K Ag K Ag Au, ×1, 15.36, +11.1
Ag Ag K Au K Ag Rb K, ×1, 15.79, +11.3, left the framework
Rb Ag K Ag K K Ag Au, ×1, 15.38, +13.4
Ag K K Au Rb Ag Ag K, ×1, 15.60, +15.8, left the framework
K Ag Rb Ag K K Ag Au, ×1, 15.34, +11.3
K Ag Ag K Rb Au K Ag, ×1, 15.94, +14.5, left the framework
K Ag K Au K Ag Ag Rb, ×1, 15.85, +11.9, left the framework
K Ag K K Ag Rb Ag Au, ×1, 15.29, +9.1
Ag K Ag Rb K K Ag Au, ×1, 15.54, +13.2
K Ag K Rb Ag Ag K Au, ×1, 15.58, +12.9
K Rb Ag Au K Ag Ag K, ×1, 15.72, +15.4, left the framework
K Rb K K Ag Ag Ag Au, ×1, 15.52, +7.8
Ag K Ag Au K Rb K Ag, ×1, 15.75, +14.4, left the framework
Ag K K Ag Rb Ag Au K, ×1, 15.90, +10.5, left the framework
K K K Au Ag Ag Ag Rb, ×1, 15.83, +12.7, left the framework
K Ag K Rb Ag K Ag Au, ×1, 15.44, +7.5
K Rb Ag K Ag Au K Ag, ×1, 15.88, +15.7, left the framework
K K Rb Ag Ag K Ag Au, ×1, 15.37, +11.7
Ag K K Au Ag Ag Rb K, ×1, 15.83, +12.3, left the framework
Ag Ag Rb K K K Ag Au, ×1, 15.36, +10.3
Ag Rb K Ag K Ag Au K, ×1, 15.96, +11.4, left the framework
Ag Ag Rb Au K K K Ag, ×1, 15.68, +15.4, left the framework
Rb K K Ag Ag K Ag Au, ×1, 15.41, +13.8
Ag K Rb K Ag Ag K Au, ×1, 15.44, +13.7
Rb Ag Ag K K K Ag Au, ×1, 15.63, +8.3
Ag K K K Ag Rb Ag Au, ×1, 15.37, +12.3
Ag K K Au K Ag Ag Rb, ×1, 15.55, +15.9, left the framework
Ag Ag K Rb K K Ag Au, ×1, 15.47, +9.2
K Ag K Ag K Rb Ag Au, ×1, 15.31, +12.1
K Ag Ag Rb K K Ag Au, ×1, 15.57, +4.5
K K Ag K Ag Rb Ag Au, ×1, 15.53, +7.7
Ag Rb K Au K Ag K Ag, ×1, 15.77, +13.9, left the framework
Ag K K Rb Ag Ag K Au, ×1, 15.55, +13.2
Ag K K Au Rb Ag K Ag, ×1, 15.77, +13.2, left the framework
K Ag K Au Rb Ag Ag K, ×1, 15.81, +12.3, left the framework
Rb Ag K K Ag K Ag Au, ×1, 15.38, +9.8
Ag Ag Rb Au K Ag K K, ×1, 15.68, +9.6, left the framework
K Ag Rb K Ag K Ag Au, ×1, 15.25, +8.0
Ag K Rb Au Ag Ag K K, ×1, 15.70, +10.8, left the framework
Rb Ag K K Ag Ag K Au, ×1, 15.50, +14.3
K Ag Rb K Ag Ag K Au, ×1, 15.43, +13.0
K Ag Ag K K Rb Ag Au, ×1, 15.55, +7.4
K K Ag Rb Ag K Ag Au, ×1, 15.56, +4.4
Ag Ag K Rb K Ag K Au, ×1, 15.56, +13.1
K K K Ag Ag Rb Ag Au, ×1, 15.34, +12.7
K Rb K Au Ag Ag Ag K, ×1, 15.79, +13.2, left the framework
Ag K K Rb Ag K Ag Au, ×1, 15.47, +10.0
Ag Ag K K K Rb Ag Au, ×1, 15.36, +11.3
Ag K Ag Rb Ag K K Au, ×1, 15.59, +15.2
K Ag K Rb K Ag Ag Au, ×1, 15.54, +3.6
Ag Rb K Au Ag Ag K K, ×1, 15.80, +12.3, left the framework
K Ag Ag Rb K Au K Ag, ×1, 15.79, +12.2, left the framework
Rb K K Au Ag Ag Ag K, ×1, 15.84, +13.3, left the framework
K K Ag K Ag Au Rb Ag, ×1, 15.72, +15.1, left the framework
K K Rb Au Ag Ag Ag K, ×1, 15.72, +11.8, left the framework
K K Rb Ag K Ag Ag Au, ×1, 15.63, +14.4
Ag K Rb K K Ag Ag Au, ×1, 15.45, +13.7
Ag K Rb Au K Ag K Ag, ×1, 15.78, +12.1, left the framework
K Ag K Au K Ag Rb Ag, ×1, 15.75, +14.9, left the framework
Rb Ag Ag K Ag K K Au, ×1, 15.92, +15.8
Ag K Ag Ag K K Au Rb, ×1, 15.94, +12.6, left the framework
Ag Ag K Au Rb Ag K K, ×1, 15.81, +11.3, left the framework
K Ag Rb Au K Ag Ag K, ×1, 15.73, +10.8, left the framework
Rb Ag K Au K Ag Ag K, ×1, 15.85, +12.2, left the framework
K Ag Ag K K Au Rb Ag, ×1, 15.76, +13.8, left the framework
K K Ag Rb Ag Au K Ag, ×1, 15.75, +13.4, left the framework
Ag Ag Ag Rb K K K Au, ×1, 15.61, +15.4
K K K Rb Ag Ag Ag Au, ×1, 15.52, +3.8

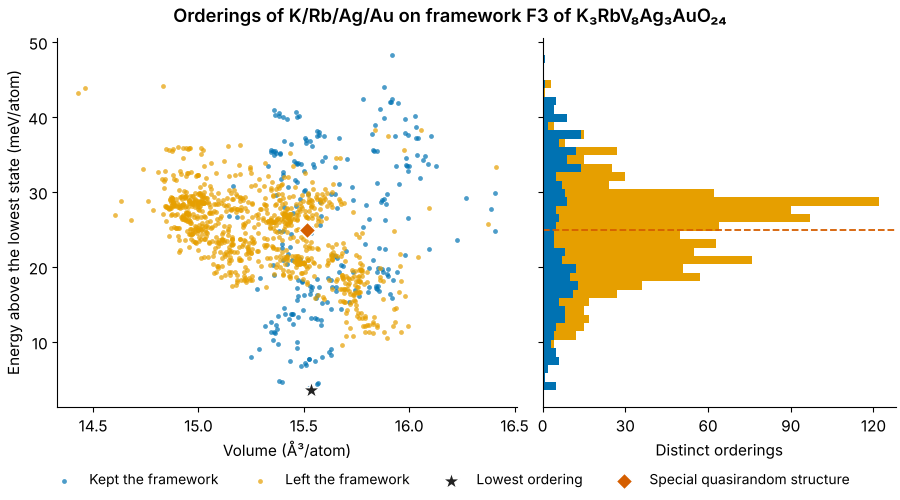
The 1,120 distinct orderings of K/Rb/Ag/Au in the 40-atom cell of framework F3 lie from +3.6 to +48.3 meV/atom once relaxed. The special quasirandom structure lies at +24.9. The mean over all arrangements is +24.8. In 876 the atoms left the framework.
